# Molecular dynamics: survival, melting and thermal motion: TbNd2Zr3, polymorph F1

TbNd2Zr3 is treated as an alloy, with no charges.

Classical molecular dynamics in a learned interatomic potential, by velocity Verlet with stochastic rescaling of the velocities and of the cell, which sample the constant-temperature, constant-pressure ensemble. It asks whether the structure survives heat, where it melts, and how its atoms move. The nuclei are classical, which overstates the heat capacity and the expansion of light or stiffly bound atoms near room temperature, and understates their motion. The potential has no explicit electrons. The runs last tens of picoseconds in small boxes, so surviving them shows that nothing happens quickly, and says nothing of slow decomposition.

Polymorph F1 has several orderings. Only F1-1 was run, and it stands for orderings that have 99% of the weight at 300 K. No run is long enough for the orderings to come to equilibrium, so each keeps the one that it began with unless atoms are seen to move.

## The box

Relaxed again in the learned potential, the cell has 24 atoms, with a = 5.192, b = 5.472 and c = 23.527 Å, α = 90.0°, β = 90.0° and γ = 90.0°. Its volume is 27.850 Å³ per atom, 3.2% less than in r²SCAN+rVV10. This is the smallest cell with its shortest edges, and all directions below refer to it.

| Atom | Element | x | y | z |
| --- | --- | --- | --- | --- |
| 1 | Zr | 0.2500 | 0.5757 | 0.0342 |
| 2 | Zr | 0.7500 | 0.4243 | 0.9658 |
| 3 | Zr | 0.2500 | 0.0740 | 0.8315 |
| 4 | Zr | 0.2500 | 0.0780 | 0.1034 |
| 5 | Zr | 0.7500 | 0.9260 | 0.1685 |
| 6 | Zr | 0.7500 | 0.9220 | 0.8966 |
| 7 | Zr | 0.7500 | 0.9243 | 0.0342 |
| 8 | Zr | 0.2500 | 0.0757 | 0.9658 |
| 9 | Zr | 0.7500 | 0.4260 | 0.8315 |
| 10 | Zr | 0.7500 | 0.4220 | 0.1034 |
| 11 | Zr | 0.2500 | 0.5740 | 0.1685 |
| 12 | Zr | 0.2500 | 0.5780 | 0.8966 |
| 13 | Nd | 0.7500 | 0.9991 | 0.5506 |
| 14 | Nd | 0.7500 | 0.4917 | 0.6510 |
| 15 | Nd | 0.7500 | 0.4991 | 0.4494 |
| 16 | Nd | 0.2500 | 0.5083 | 0.3490 |
| 17 | Nd | 0.2500 | 0.5009 | 0.5506 |
| 18 | Nd | 0.2500 | 0.0083 | 0.6510 |
| 19 | Nd | 0.2500 | 0.0009 | 0.4494 |
| 20 | Nd | 0.7500 | 0.9917 | 0.3490 |
| 21 | Tb | 0.7500 | 0.9675 | 0.7505 |
| 22 | Tb | 0.7500 | 0.4675 | 0.2495 |
| 23 | Tb | 0.2500 | 0.5325 | 0.7505 |
| 24 | Tb | 0.2500 | 0.0325 | 0.2495 |

It was repeated 3×3×1 times, which gives 216 atoms and a box 15.6 Å wide at its narrowest. The time step was 3 fs, set by the lightest atom.

## Heating until it flows

Three independent runs began at 100 K and were heated at 20 K/ps at zero pressure, with the cell free to change size and shape. The first run's table has every element. Each row is a mean over 2 ps. An element's order is the projection of its 20 strongest Bragg amplitudes on those of the crystal at rest, Re Σ F(hkl) F₀(hkl)* / Σ |F₀(hkl)|². Vibration lowers it gently, and melting takes it to 0. Its move is the mean squared shift, in Å², of its atoms' mean positions since two rows before. The order counts as lost from where its mean over the atoms stays under 0.25, which sliding layers or turning groups can bring about too. The box flows from where every element's move stays over 1.5 Å².

| T (K) | Enthalpy (meV/atom) | V (Å³/atom) | Zr order | Nd order | Tb order | Mean order | Zr move | Nd move | Tb move |
| --- | --- | --- | --- | --- | --- | --- | --- | --- | --- |
| 120 | 0.0 | 27.945 | 0.99 | 0.98 | 0.99 | 0.99 | 0.00 | 0.00 | 0.00 |
| 160 | 10.9 | 27.917 | 0.99 | 0.98 | 0.99 | 0.98 | 0.00 | 0.00 | 0.00 |
| 199 | 18.6 | 27.948 | 0.98 | 0.97 | 0.98 | 0.98 | 0.00 | 0.00 | 0.00 |
| 239 | 27.6 | 27.882 | 0.98 | 0.97 | 0.98 | 0.97 | 0.00 | 0.00 | 0.00 |
| 279 | 41.2 | 27.998 | 0.97 | 0.96 | 0.98 | 0.97 | 0.00 | 0.00 | 0.00 |
| 319 | 50.4 | 27.951 | 0.97 | 0.96 | 0.98 | 0.97 | 0.00 | 0.00 | 0.00 |
| 358 | 61.0 | 28.030 | 0.97 | 0.95 | 0.98 | 0.97 | 0.00 | 0.00 | 0.00 |
| 398 | 74.7 | 27.961 | 0.96 | 0.94 | 0.97 | 0.96 | 0.00 | 0.00 | 0.00 |
| 438 | 85.5 | 27.909 | 0.96 | 0.93 | 0.96 | 0.95 | 0.00 | 0.00 | 0.00 |
| 478 | 94.7 | 28.009 | 0.95 | 0.92 | 0.96 | 0.94 | 0.00 | 0.01 | 0.00 |
| 518 | 99.2 | 27.845 | 0.95 | 0.92 | 0.96 | 0.94 | 0.00 | 0.01 | 0.00 |
| 557 | 117.3 | 27.960 | 0.94 | 0.91 | 0.95 | 0.93 | 0.00 | 0.01 | 0.00 |
| 597 | 129.9 | 27.987 | 0.94 | 0.91 | 0.95 | 0.93 | 0.00 | 0.01 | 0.01 |
| 637 | 137.2 | 28.051 | 0.93 | 0.91 | 0.95 | 0.93 | 0.00 | 0.01 | 0.01 |
| 677 | 149.1 | 28.011 | 0.93 | 0.90 | 0.95 | 0.92 | 0.00 | 0.01 | 0.01 |
| 716 | 163.6 | 28.062 | 0.92 | 0.89 | 0.94 | 0.91 | 0.00 | 0.01 | 0.00 |
| 756 | 170.8 | 28.324 | 0.91 | 0.89 | 0.94 | 0.91 | 0.00 | 0.01 | 0.01 |
| 796 | 178.1 | 28.158 | 0.91 | 0.86 | 0.93 | 0.90 | 0.00 | 0.02 | 0.01 |
| 836 | 205.5 | 28.222 | 0.90 | 0.86 | 0.92 | 0.89 | 0.01 | 0.01 | 0.01 |
| 876 | 206.7 | 28.314 | 0.90 | 0.86 | 0.92 | 0.89 | 0.00 | 0.02 | 0.01 |
| 915 | 213.7 | 28.234 | 0.89 | 0.86 | 0.92 | 0.89 | 0.00 | 0.02 | 0.01 |
| 955 | 221.0 | 28.321 | 0.88 | 0.85 | 0.92 | 0.88 | 0.01 | 0.02 | 0.01 |
| 995 | 249.4 | 28.197 | 0.82 | 0.84 | 0.91 | 0.84 | 0.02 | 0.02 | 0.01 |
| 1035 | 262.0 | 28.219 | 0.84 | 0.83 | 0.91 | 0.85 | 0.01 | 0.01 | 0.01 |
| 1074 | 271.7 | 28.107 | 0.79 | 0.82 | 0.90 | 0.82 | 0.01 | 0.02 | 0.02 |
| 1114 | 282.0 | 28.175 | 0.70 | 0.81 | 0.90 | 0.77 | 0.05 | 0.03 | 0.03 |
| 1154 | 287.6 | 27.994 | 0.65 | 0.82 | 0.90 | 0.75 | 0.06 | 0.02 | 0.02 |
| 1194 | 300.6 | 28.129 | 0.60 | 0.81 | 0.88 | 0.72 | 0.05 | 0.03 | 0.03 |
| 1234 | 330.5 | 28.173 | 0.59 | 0.76 | 0.87 | 0.69 | 0.03 | 0.02 | 0.02 |
| 1273 | 343.8 | 28.185 | 0.60 | 0.76 | 0.87 | 0.70 | 0.03 | 0.04 | 0.02 |
| 1313 | 335.4 | 28.321 | 0.64 | 0.79 | 0.87 | 0.73 | 0.04 | 0.04 | 0.03 |
| 1353 | 358.2 | 28.315 | 0.56 | 0.77 | 0.87 | 0.68 | 0.04 | 0.04 | 0.03 |
| 1393 | 354.7 | 28.171 | 0.61 | 0.78 | 0.86 | 0.71 | 0.04 | 0.03 | 0.03 |
| 1433 | 379.5 | 28.393 | 0.61 | 0.72 | 0.85 | 0.69 | 0.03 | 0.03 | 0.02 |
| 1472 | 383.7 | 28.509 | 0.58 | 0.76 | 0.86 | 0.69 | 0.03 | 0.04 | 0.03 |
| 1512 | 387.1 | 28.417 | 0.60 | 0.75 | 0.86 | 0.69 | 0.02 | 0.04 | 0.02 |
| 1552 | 394.1 | 28.381 | 0.62 | 0.75 | 0.87 | 0.70 | 0.03 | 0.05 | 0.03 |
| 1592 | 421.9 | 28.612 | 0.59 | 0.70 | 0.84 | 0.67 | 0.04 | 0.06 | 0.04 |
| 1631 | 440.0 | 28.679 | 0.58 | 0.69 | 0.83 | 0.66 | 0.03 | 0.05 | 0.04 |
| 1671 | 448.5 | 28.540 | 0.58 | 0.72 | 0.82 | 0.67 | 0.04 | 0.06 | 0.04 |
| 1711 | 466.0 | 28.673 | 0.56 | 0.65 | 0.80 | 0.63 | 0.04 | 0.08 | 0.05 |
| 1751 | 452.8 | 28.658 | 0.58 | 0.71 | 0.84 | 0.67 | 0.04 | 0.05 | 0.03 |
| 1791 | 470.7 | 28.416 | 0.59 | 0.62 | 0.81 | 0.64 | 0.04 | 0.09 | 0.05 |
| 1830 | 498.3 | 28.423 | 0.57 | 0.52 | 0.77 | 0.59 | 0.04 | 0.44 | 0.07 |
| 1870 | 535.4 | 29.037 | 0.58 | 0.43 | 0.74 | 0.55 | 0.05 | 1.80 | 0.16 |
| 1910 | 537.9 | 29.063 | 0.56 | 0.25 | 0.68 | 0.48 | 0.06 | 3.76 | 0.25 |
| 1950 | 570.2 | 29.227 | 0.52 | 0.18 | 0.55 | 0.41 | 0.37 | 7.33 | 1.43 |
| 1989 | 599.1 | 29.761 | 0.48 | 0.15 | 0.42 | 0.36 | 0.71 | 8.14 | 3.93 |
| 2029 | 601.2 | 29.087 | 0.38 | 0.11 | 0.31 | 0.28 | 0.71 | 15.24 | 5.07 |
| 2069 | 624.7 | 29.471 | 0.23 | 0.09 | 0.24 | 0.18 | 1.65 | 13.49 | 5.35 |
| 2109 | 676.2 | 29.693 | 0.10 | 0.05 | 0.08 | 0.08 | 3.15 | 14.56 | 9.98 |
| 2149 | 689.8 | 29.364 | -0.01 | 0.01 | 0.02 | 0.00 | 6.88 | 15.28 | 8.99 |
| 2188 | 730.5 | 29.352 | 0.02 | 0.05 | 0.03 | 0.03 | 8.35 | 12.59 | 12.38 |
| 2228 | 721.5 | 29.414 | 0.04 | 0.04 | 0.00 | 0.03 | 9.13 | 14.86 | 12.61 |

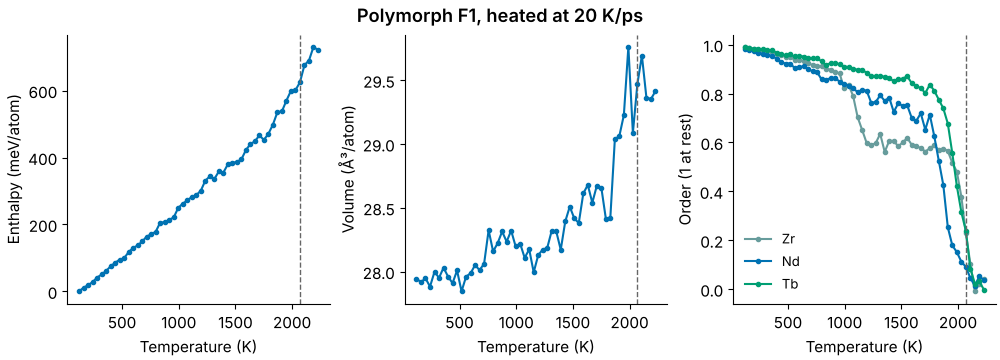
The enthalpy (from the first point), volume and each element's order as polymorph F1 is heated at 20 K/ps in the learned potential. The dashed line, at 2069 K, is where the order's mean over the atoms falls under 0.25 for good.

Heated at 20 K/ps, the crystal lost its order at about 2069 K and flowed from there. A perfect crystal with no surface superheats at this rate, so it would melt below where it flowed.



## The crystal beside its own melt

A second copy of the box was melted, and cooled to 1430 K. That melt and the crystal were each followed there for 8 ps at zero pressure. The enthalpy is from the crystal at rest. Errors are from five blocks, and are doubled, since blocks so short are correlated.

|  | Enthalpy (meV/atom) | V (Å³/atom) |
| --- | --- | --- |
| Crystal | 398.4 ± 7.8 | 28.190 ± 0.146 |
| Melt | 523.0 ± 5.6 | 28.734 ± 0.093 |

So the heat of melting at that temperature is 523.0 − 398.4 = 125 ± 10 meV per atom, and the volume changes by 28.734/28.190 − 1 = 2%. A melt that is thick at that temperature may not have had time to settle, which those errors leave out.

A surface takes away the barrier to melting, so such a melt was stacked on a slab of the crystal 30.7 Å thick, cut across the a axis where that leaves the least dipole. That gave 648 atoms, 47.3 Å long, with two interfaces of 399 Å². Copies settled for 4 ps at each temperature and then ran for 40 ps at zero pressure. Melting takes up heat and freezing gives it out, so the enthalpy shows which side grows. The table has it in meV per atom, from the mean of each run's first three values.

| Time (ps) | 1160 K | 1300 K | 1450 K | 1590 K | 1740 K | 1880 K |
| --- | --- | --- | --- | --- | --- | --- |
| 1 | 6.9 | 18.1 | 3.2 | 7.6 | -7.7 | -17.5 |
| 3 | 3.9 | -4.2 | -0.7 | -1.5 | 5.3 | 7.8 |
| 5 | -10.9 | -13.8 | -2.5 | -6.1 | 2.4 | 9.8 |
| 7 | -8.4 | -16.8 | -12.5 | -20.7 | -3.7 | 16.8 |
| 9 | -8.0 | -12.9 | -23.0 | -12.4 | 10.4 | 12.2 |
| 11 | -12.4 | -23.8 | -20.2 | -19.2 | 28.7 | 32.1 |
| 13 | -11.0 | -18.7 | -24.1 | -33.3 | 28.8 | 29.3 |
| 15 | -12.3 | -19.0 | -29.2 | -34.1 | 13.9 | 17.6 |
| 17 | -8.1 | -24.8 | -21.8 | -36.8 | 22.0 | 14.9 |
| 19 | -14.2 | -16.9 | -12.2 | -35.5 | 26.5 | 6.1 |
| 21 | -12.1 | -16.1 | -22.6 | -39.9 | 31.8 | 28.8 |
| 23 | -23.3 | -30.6 | -30.3 | -37.9 | 24.9 | 36.2 |
| 25 | -19.0 | -30.3 | -36.7 | -48.2 | 26.8 | 26.4 |
| 27 | -17.9 | -28.8 | -25.3 | -39.0 | 34.6 | 11.1 |
| 29 | -7.6 | -28.9 | -17.2 | -42.2 | 23.2 | 20.8 |
| 31 | -12.8 | -24.8 | -21.3 | -54.0 | 21.4 | 25.4 |
| 33 | -17.2 | -24.1 | -14.1 | -45.0 | 23.9 | 38.6 |
| 35 | -10.6 | -24.7 | -21.0 | -40.7 | 26.7 | 37.3 |
| 37 | -18.1 | -25.0 | -28.5 | -36.4 | 30.6 | 29.4 |
| 39 | -16.0 | -18.7 | -18.6 | -43.1 | 37.8 | 30.9 |

The mean of the last three values, over the heat of melting of 125 meV per atom, is the run's rise, which is about the share of the box that melted between those times. It misses what melted sooner, so it can be small in a hot run whose slab has gone. Its error is from the scatter between successive values, taken 1.6 times since they are correlated. The table also gives the share of each element's atoms in the slab that ended within 1.5 Å of where they began, and the share of the melt's atoms within 0.7 Å of the crystal's lattice, carried on beyond its faces, at the start and at the end. A run melts if its rise is over 6% and over twice its error. If instead no element kept 30% of its places, its slab counts as gone, by melting while it settled, provided that a colder run melted. Otherwise it has only left its places, as sliding would do too. It grows if half the melt ends on the lattice, or if the enthalpy fell by 6% and the share on the lattice rose by 10 points, since a cold melt also gives out heat by relaxing.

| T (K) | Rise (%) | Zr kept (%) | Nd kept (%) | Tb kept (%) | Melt on the lattice (%) | Verdict |
| --- | --- | --- | --- | --- | --- | --- |
| 1160 | -12 ± 4 | 99 | 97 | 97 | 28 to 55 | grows |
| 1300 | -18 ± 6 | 100 | 90 | 100 | 24 to 45 | grows |
| 1450 | -18 ± 6 | 100 | 81 | 100 | 19 to 51 | grows |
| 1590 | -32 ± 5 | 98 | 62 | 85 | 12 to 48 | grows |
| 1740 | 25 ± 6 | 1 | 1 | 0 | 5 to 2 | melts |
| 1880 | 26 ± 8 | 0 | 1 | 1 | 6 to 2 | melts |

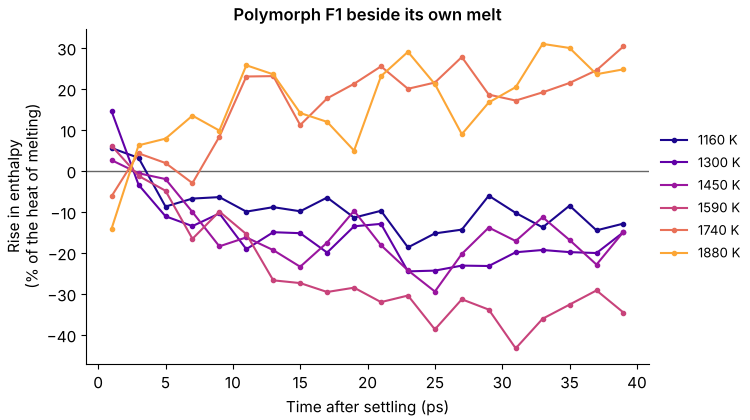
The enthalpy of a box of polymorph F1 and its melt against time, at 6 temperatures, from each run's start and as a share of the heat of melting. A rising line is melting, and a falling one is growth or a relaxing melt. A level line is a slab that neither melts nor grows, or one that has already gone.

Beside its own melt it grew at 1590 K and melted from 1740 K, so the potential's melting point lies between the two. A complex crystal grows far more slowly than it melts, and a slab this thin can melt a little below the bulk. This is melting to a liquid of the same composition, and a real sample may first split into other compounds, which takes longer than any of these runs.

## Runs at fixed temperatures

Independent runs began from the crystal at rest. Each settled for 10 ps and was measured for 20 ps at zero pressure, and then ran for 20 ps in its mean cell with a weak thermostat, so that the vibrations are undisturbed. The temperatures were chosen from the runs above. The enthalpy is measured from the crystal at rest, and errors are from five blocks.

| T set (K) | T found (K) | Enthalpy (meV/atom) | V (Å³/atom) | a (Å) | b (Å) | c (Å) | α (°) | β (°) | γ (°) |
| --- | --- | --- | --- | --- | --- | --- | --- | --- | --- |
| 300 | 308 | 81.1 ± 0.9 | 27.921 ± 0.027 | 5.215 ± 0.003 | 5.483 ± 0.004 | 23.433 ± 0.036 | 89.88 ± 0.10 | 89.90 ± 0.10 | 90.12 ± 0.04 |
| 625 | 628 | 168.6 ± 2.4 | 28.086 ± 0.023 | 5.231 ± 0.007 | 5.491 ± 0.009 | 23.471 ± 0.062 | 89.88 ± 0.13 | 89.95 ± 0.15 | 89.94 ± 0.22 |
| 950 | 945 | 266.5 ± 3.8 | 28.109 ± 0.064 | 5.202 ± 0.019 | 5.256 ± 0.035 | 24.686 ± 0.212 | 90.02 ± 0.07 | 89.86 ± 0.06 | 89.47 ± 0.16 |
| 1275 | 1267 | 353.3 ± 1.8 | 28.325 ± 0.018 | 5.136 ± 0.020 | 5.119 ± 0.023 | 25.870 ± 0.193 | 90.15 ± 0.14 | 90.33 ± 0.18 | 90.19 ± 0.25 |
| 1600 | 1578 | 444.9 ± 4.5 | 28.500 ± 0.040 | 5.120 ± 0.026 | 5.154 ± 0.029 | 25.933 ± 0.240 | 89.87 ± 0.16 | 89.69 ± 0.10 | 90.13 ± 0.27 |

A run that is still changing shows a drift. These are successive tenths of each measured stretch, as the enthalpy in meV per atom and V in Å³ per atom.

| Tenth | 300 K | 625 K | 950 K | 1275 K | 1600 K |
| --- | --- | --- | --- | --- | --- |
| 1 | 79.7, 27.949 | 169.3, 28.020 | 257.3, 28.325 | 347.0, 28.356 | 449.9, 28.472 |
| 2 | 82.7, 27.841 | 179.3, 28.079 | 272.0, 28.250 | 353.9, 28.408 | 449.8, 28.264 |
| 3 | 82.6, 27.844 | 170.8, 28.127 | 283.9, 28.102 | 352.7, 28.271 | 431.7, 28.623 |
| 4 | 79.2, 27.863 | 164.4, 28.130 | 273.2, 28.210 | 357.4, 28.304 | 432.1, 28.300 |
| 5 | 83.4, 27.935 | 163.1, 28.007 | 268.5, 28.006 | 359.8, 28.459 | 445.9, 28.450 |
| 6 | 83.5, 28.002 | 168.6, 28.029 | 250.7, 27.789 | 347.7, 28.167 | 427.0, 28.601 |
| 7 | 81.0, 28.035 | 175.7, 28.176 | 251.4, 27.984 | 353.0, 28.166 | 461.7, 28.646 |
| 8 | 82.7, 27.961 | 171.4, 28.095 | 264.9, 28.134 | 343.7, 28.420 | 444.9, 28.444 |
| 9 | 78.4, 27.896 | 165.1, 28.203 | 259.1, 28.222 | 358.2, 28.239 | 438.6, 28.567 |
| 10 | 77.7, 27.879 | 158.6, 27.992 | 284.2, 28.065 | 359.8, 28.458 | 467.8, 28.637 |

Straight lines were put through the runs at 300, 625, 950 and 1275 K. They take the two coldest runs, and further ones for as long as the framework stands, no element diffuses and the relaxed frame stays within 3 meV per atom of the coldest's (below). A line's slope is Σ (T − T̄) y / Σ (T − T̄)², where T is the temperature found and Σ (T − T̄)² = 510086 K². With y = ln V, the volume's expansion is 7.021/510086 = 14 ± 3 × 10⁻⁶/K. The same for a, b and c gives -16 ± 8, -78 ± 19 and 109 ± 25 × 10⁻⁶/K. With y the enthalpy in meV, the heat capacity is 146053/510086 = 0.2863 meV/K per atom, or 3.32 ± 0.06 k. The errors are from the blocks' errors, or from the points' scatter about the line where that is larger. These are means over that range with classical nuclei, and a classical harmonic crystal has exactly 3 k.

## Whether it survives

The last frame of each run was relaxed at 0 K, cell and all. A crystal that only vibrated returns to its starting energy, one that gathered defects ends above it, and an end below it is a lower structure or distortion that this box can hold. The framework counts as standing if the order's mean over the atoms is over 0.2 and some element's is over 0.3.

| T (K) | Zr order | Nd order | Tb order | Mean order | Relaxed energy (meV/atom) | Relaxed V (Å³/atom) | Atoms off their sites |
| --- | --- | --- | --- | --- | --- | --- | --- |
| 300 | 0.97 | 0.96 | 0.98 | 0.97 | 0.0 | 27.855 | 0 |
| 625 | 0.94 | 0.91 | 0.95 | 0.93 | 0.0 | 27.853 | 0 |
| 950 | 0.67 | 0.86 | 0.92 | 0.78 | 2.2 | 27.518 | 36 Zr |
| 1275 | 0.62 | 0.81 | 0.88 | 0.72 | 2.2 | 27.519 | 33 Zr |
| 1600 | 0.59 | 0.75 | 0.86 | 0.69 | 3.2 | 27.515 | 48 Zr, 2 Tb |

The framework stood for 50 ps at 300, 625, 950, 1275 and 1600 K. Relaxed at 0 K, the last frame from 300 and 625 K returned to the starting structure. That from 1600 K ended 3.2 meV per atom above the starting structure, with 50 atoms more than 0.7 Å from any starting site of their element, and 950 and 1275 K gave a higher state too. No element's own diffusion was resolved while the framework stood.

## Thermal motion

The atoms' paths were followed over the last 40 ps of each run.

The mean squared displacement of Zr, in Å²:

| Time (ps) | 300 K | 625 K | 950 K | 1275 K | 1600 K |
| --- | --- | --- | --- | --- | --- |
| 0.05 | 0.019 | 0.038 | 0.061 | 0.082 | 0.102 |
| 0.10 | 0.050 | 0.103 | 0.177 | 0.239 | 0.295 |
| 0.15 | 0.060 | 0.131 | 0.253 | 0.345 | 0.427 |
| 0.26 | 0.055 | 0.126 | 0.313 | 0.426 | 0.521 |
| 0.46 | 0.052 | 0.113 | 0.380 | 0.496 | 0.587 |
| 0.77 | 0.050 | 0.109 | 0.375 | 0.472 | 0.556 |
| 1.33 | 0.048 | 0.110 | 0.338 | 0.405 | 0.502 |
| 2.29 | 0.046 | 0.107 | 0.361 | 0.453 | 0.537 |
| 3.98 | 0.050 | 0.109 | 0.356 | 0.427 | 0.540 |
| 6.02 | 0.048 | 0.103 | 0.369 | 0.430 | 0.520 |
| 8.01 | 0.049 | 0.112 | 0.366 | 0.438 | 0.528 |
| 10.00 | 0.048 | 0.107 | 0.361 | 0.439 | 0.525 |
| 11.98 | 0.049 | 0.113 | 0.356 | 0.447 | 0.510 |
| 13.97 | 0.050 | 0.105 | 0.368 | 0.438 | 0.515 |
| 16.01 | 0.048 | 0.114 | 0.360 | 0.447 | 0.526 |

The mean squared displacement of Nd, in Å²:

| Time (ps) | 300 K | 625 K | 950 K | 1275 K | 1600 K |
| --- | --- | --- | --- | --- | --- |
| 0.05 | 0.013 | 0.027 | 0.042 | 0.056 | 0.071 |
| 0.10 | 0.047 | 0.097 | 0.149 | 0.201 | 0.254 |
| 0.15 | 0.089 | 0.184 | 0.280 | 0.382 | 0.485 |
| 0.26 | 0.148 | 0.307 | 0.461 | 0.652 | 0.851 |
| 0.46 | 0.149 | 0.307 | 0.445 | 0.680 | 0.983 |
| 0.77 | 0.116 | 0.243 | 0.347 | 0.566 | 0.894 |
| 1.33 | 0.107 | 0.232 | 0.346 | 0.489 | 0.778 |
| 2.29 | 0.114 | 0.243 | 0.366 | 0.563 | 0.863 |
| 3.98 | 0.125 | 0.255 | 0.344 | 0.557 | 0.839 |
| 6.02 | 0.105 | 0.234 | 0.356 | 0.542 | 0.836 |
| 8.01 | 0.114 | 0.235 | 0.363 | 0.569 | 0.817 |
| 10.00 | 0.116 | 0.244 | 0.368 | 0.536 | 0.818 |
| 11.98 | 0.110 | 0.246 | 0.365 | 0.546 | 0.849 |
| 13.97 | 0.111 | 0.239 | 0.376 | 0.552 | 0.874 |
| 16.01 | 0.108 | 0.247 | 0.364 | 0.550 | 0.866 |

The mean squared displacement of Tb, in Å²:

| Time (ps) | 300 K | 625 K | 950 K | 1275 K | 1600 K |
| --- | --- | --- | --- | --- | --- |
| 0.05 | 0.012 | 0.024 | 0.038 | 0.051 | 0.063 |
| 0.10 | 0.039 | 0.084 | 0.129 | 0.174 | 0.215 |
| 0.15 | 0.070 | 0.149 | 0.233 | 0.315 | 0.390 |
| 0.26 | 0.102 | 0.221 | 0.360 | 0.491 | 0.620 |
| 0.46 | 0.100 | 0.208 | 0.369 | 0.498 | 0.675 |
| 0.77 | 0.090 | 0.179 | 0.318 | 0.445 | 0.584 |
| 1.33 | 0.074 | 0.169 | 0.302 | 0.390 | 0.535 |
| 2.29 | 0.085 | 0.177 | 0.318 | 0.437 | 0.585 |
| 3.98 | 0.083 | 0.178 | 0.298 | 0.414 | 0.578 |
| 6.02 | 0.078 | 0.164 | 0.308 | 0.406 | 0.560 |
| 8.01 | 0.083 | 0.175 | 0.322 | 0.430 | 0.553 |
| 10.00 | 0.084 | 0.172 | 0.310 | 0.423 | 0.579 |
| 11.98 | 0.077 | 0.180 | 0.318 | 0.406 | 0.575 |
| 13.97 | 0.082 | 0.168 | 0.317 | 0.410 | 0.564 |
| 16.01 | 0.084 | 0.169 | 0.303 | 0.442 | 0.587 |

U is the variance of an atom's position along one direction, for the atoms that kept to one site, with their mean position over each picosecond within 1 Å of it, and B = 8π²U is the thermal factor that diffraction would measure. Their errors are from the scatter among copies of one site, and from how far the run was off its temperature, and are doubled, since the copies don't move independently. The counts and the furthest move compare an atom's mean position in the last picosecond with that in the first, so they leave out vibration and fast turning. D is a sixth of the slope of the mean squared displacement, between a tenth and four tenths of the run. It is resolved if it's over three times its error, from resampling the atoms, and ten atoms went beyond 2 Å, or if it's over twice its error and five went beyond 6 Å. The element then diffuses if two went beyond 6 Å, and otherwise D is an upper limit. Short of that, it changes place if any atom went beyond 2 Å, and strays if over a quarter of its atoms didn't keep to one site. Otherwise it vibrates, off its site if half its atoms ended over 0.5 Å from any.

| T (K) | Element | Atoms | Kept one site | Median from a site (Å) | U (Å²) | B (Å²) | Over 2 Å | Over 6 Å | Furthest (Å) | D (cm²/s) | Verdict |
| --- | --- | --- | --- | --- | --- | --- | --- | --- | --- | --- | --- |
| 300 | Zr | 108 | 108 | 0.03 | 0.0082 ± 0.0004 | 0.65 ± 0.03 | 0 | 0 | 0.1 | not resolved | vibrates |
| 300 | Nd | 72 | 72 | 0.05 | 0.0191 ± 0.0010 | 1.51 ± 0.08 | 0 | 0 | 0.2 | not resolved | vibrates |
| 300 | Tb | 36 | 36 | 0.07 | 0.0136 ± 0.0008 | 1.07 ± 0.06 | 0 | 0 | 0.2 | not resolved | vibrates |
| 625 | Zr | 108 | 108 | 0.04 | 0.0180 ± 0.0002 | 1.42 ± 0.02 | 0 | 0 | 0.1 | not resolved | vibrates |
| 625 | Nd | 72 | 72 | 0.08 | 0.0407 ± 0.0008 | 3.21 ± 0.07 | 0 | 0 | 0.3 | not resolved | vibrates |
| 625 | Tb | 36 | 36 | 0.08 | 0.0287 ± 0.0006 | 2.27 ± 0.05 | 0 | 0 | 0.2 | not resolved | vibrates |
| 950 | Zr | 108 | 108 | 0.50 | 0.0598 ± 0.0009 | 4.72 ± 0.07 | 0 | 0 | 0.6 | not resolved | vibrates |
| 950 | Nd | 72 | 72 | 0.14 | 0.0597 ± 0.0012 | 4.71 ± 0.10 | 0 | 0 | 0.3 | not resolved | vibrates |
| 950 | Tb | 36 | 36 | 0.26 | 0.0516 ± 0.0014 | 4.07 ± 0.11 | 0 | 0 | 0.4 | not resolved | vibrates |
| 1275 | Zr | 108 | 108 | 0.43 | 0.0722 ± 0.0012 | 5.70 ± 0.10 | 0 | 0 | 0.5 | not resolved | vibrates |
| 1275 | Nd | 72 | 72 | 0.15 | 0.0904 ± 0.0020 | 7.14 ± 0.16 | 0 | 0 | 0.5 | not resolved | vibrates |
| 1275 | Tb | 36 | 36 | 0.25 | 0.0694 ± 0.0016 | 5.48 ± 0.13 | 0 | 0 | 0.4 | not resolved | vibrates |
| 1600 | Zr | 108 | 108 | 0.43 | 0.0865 ± 0.0025 | 6.83 ± 0.20 | 0 | 0 | 0.5 | not resolved | vibrates |
| 1600 | Nd | 72 | 70 | 0.18 | 0.1367 ± 0.0044 | 10.79 ± 0.35 | 0 | 0 | 1.1 | not resolved | vibrates |
| 1600 | Tb | 36 | 36 | 0.25 | 0.0929 ± 0.0030 | 7.34 ± 0.24 | 0 | 0 | 0.7 | not resolved | vibrates |

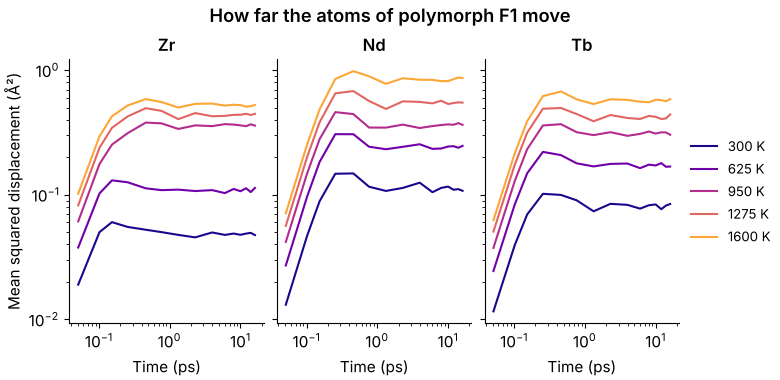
Each element's mean squared displacement against time in polymorph F1, with no defects put in. A level line is bounded motion, such as vibration or a group's turning, and one that keeps rising is hopping, diffusion or the sliding of layers or chains.

## Radial distributions

g(r) is the density of one element's atoms at a distance r from another's, over their mean density. It was gathered in the mean cell in steps of 0.05 Å, and is printed in steps of 0.1 Å from the first that isn't empty.

At 300 K:

| r (Å) | Zr–Zr | Zr–Nd | Zr–Tb | Nd–Nd | Nd–Tb | Tb–Tb |
| --- | --- | --- | --- | --- | --- | --- |
| 2.85 | 0.08 | 0 | 0.02 | 0 | 0 | 0 |
| 2.95 | 1.36 | 0 | 0.25 | 0 | 0 | 0 |
| 3.05 | 8.02 | 0 | 1.33 | 0.02 | 0.01 | 0 |
| 3.15 | 15.64 | 0 | 3.42 | 0.22 | 0.11 | 0.08 |
| 3.25 | 12.59 | 0 | 4.67 | 1.17 | 0.83 | 0.34 |
| 3.35 | 4.86 | 0 | 4.17 | 3.61 | 2.85 | 2.56 |
| 3.45 | 1.10 | 0 | 2.96 | 7.56 | 5.31 | 5.91 |
| 3.55 | 0.10 | 0 | 1.92 | 10.08 | 5.38 | 6.31 |
| 3.65 | 0.01 | 0 | 0.94 | 9.99 | 3.66 | 4.55 |
| 3.75 | 0 | 0.03 | 0.30 | 7.80 | 1.94 | 2.74 |
| 3.85 | 0 | 0.05 | 0.07 | 5.00 | 0.78 | 2.88 |
| 3.95 | 0 | 0.09 | 0.01 | 2.74 | 0.26 | 3.14 |
| 4.05 | 0.03 | 0.14 | 0 | 1.21 | 0.09 | 3.32 |
| 4.15 | 0.17 | 0.23 | 0 | 0.60 | 0.05 | 2.70 |
| 4.25 | 0.80 | 0.27 | 0 | 0.26 | 0.08 | 1.68 |
| 4.35 | 1.87 | 0.20 | 0.01 | 0.16 | 0.18 | 1.01 |
| 4.45 | 2.55 | 0.13 | 0.06 | 0.31 | 0.30 | 0.37 |
| 4.55 | 2.47 | 0.06 | 0.20 | 0.51 | 0.55 | 0.07 |
| 4.65 | 1.55 | 0.02 | 0.54 | 0.63 | 0.64 | 0.04 |
| 4.75 | 0.65 | 0 | 0.93 | 0.59 | 0.58 | 0.03 |
| 4.85 | 0.17 | 0 | 1.03 | 0.64 | 0.45 | 0.14 |
| 4.95 | 0.09 | 0.01 | 0.66 | 0.71 | 0.18 | 0.72 |
| 5.05 | 0.39 | 0.03 | 0.32 | 0.96 | 0.07 | 1.75 |
| 5.15 | 1.11 | 0.08 | 0.11 | 1.20 | 0.02 | 2.70 |
| 5.25 | 1.80 | 0.15 | 0.26 | 1.51 | 0 | 3.51 |
| 5.35 | 2.95 | 0.27 | 0.77 | 1.50 | 0.01 | 3.05 |
| 5.45 | 4.85 | 0.34 | 1.14 | 1.33 | 0.02 | 2.59 |
| 5.55 | 5.05 | 0.31 | 1.38 | 1.11 | 0.10 | 1.67 |
| 5.65 | 3.11 | 0.28 | 1.74 | 0.87 | 0.28 | 1.39 |
| 5.75 | 1.22 | 0.30 | 1.99 | 0.78 | 0.66 | 0.63 |
| 5.85 | 0.61 | 0.37 | 1.89 | 1.26 | 1.14 | 0.37 |
| 5.95 | 1.66 | 0.39 | 1.70 | 1.78 | 1.69 | 0.10 |

At 625 K:

| r (Å) | Zr–Zr | Zr–Nd | Zr–Tb | Nd–Nd | Nd–Tb | Tb–Tb |
| --- | --- | --- | --- | --- | --- | --- |
| 2.65 | 0.01 | 0 | 0 | 0 | 0 | 0 |
| 2.75 | 0.06 | 0 | 0.01 | 0 | 0 | 0 |
| 2.85 | 0.70 | 0 | 0.14 | 0 | 0 | 0 |
| 2.95 | 3.19 | 0 | 0.57 | 0.10 | 0.04 | 0 |
| 3.05 | 8.28 | 0 | 1.71 | 0.34 | 0.14 | 0.05 |
| 3.15 | 11.39 | 0 | 3.16 | 1.17 | 0.63 | 0.40 |
| 3.25 | 10.04 | 0 | 3.85 | 2.69 | 1.55 | 1.34 |
| 3.35 | 5.91 | 0 | 3.76 | 4.77 | 2.95 | 2.85 |
| 3.45 | 2.76 | 0 | 2.85 | 6.98 | 3.80 | 4.02 |
| 3.55 | 1.00 | 0.01 | 1.94 | 7.94 | 4.20 | 5.05 |
| 3.65 | 0.28 | 0.02 | 1.07 | 7.74 | 3.36 | 4.52 |
| 3.75 | 0.08 | 0.05 | 0.59 | 6.52 | 2.24 | 4.14 |
| 3.85 | 0.05 | 0.07 | 0.24 | 4.73 | 1.36 | 3.35 |
| 3.95 | 0.08 | 0.12 | 0.12 | 3.16 | 0.63 | 3.32 |
| 4.05 | 0.20 | 0.14 | 0.04 | 2.11 | 0.31 | 2.48 |
| 4.15 | 0.53 | 0.19 | 0.02 | 1.32 | 0.19 | 2.27 |
| 4.25 | 1.06 | 0.18 | 0.02 | 0.79 | 0.22 | 1.84 |
| 4.35 | 1.59 | 0.16 | 0.05 | 0.58 | 0.27 | 1.17 |
| 4.45 | 1.81 | 0.12 | 0.12 | 0.47 | 0.31 | 0.55 |
| 4.55 | 1.80 | 0.09 | 0.29 | 0.46 | 0.37 | 0.27 |
| 4.65 | 1.44 | 0.07 | 0.49 | 0.55 | 0.44 | 0.19 |
| 4.75 | 0.97 | 0.03 | 0.64 | 0.63 | 0.47 | 0.30 |
| 4.85 | 0.57 | 0.03 | 0.71 | 0.74 | 0.35 | 0.50 |
| 4.95 | 0.38 | 0.03 | 0.63 | 0.82 | 0.22 | 1.00 |
| 5.05 | 0.61 | 0.06 | 0.50 | 0.94 | 0.17 | 1.58 |
| 5.15 | 1.24 | 0.09 | 0.43 | 1.04 | 0.11 | 2.19 |
| 5.25 | 1.97 | 0.15 | 0.53 | 1.18 | 0.05 | 2.65 |
| 5.35 | 2.99 | 0.23 | 0.72 | 1.27 | 0.08 | 2.95 |
| 5.45 | 3.76 | 0.26 | 1.03 | 1.29 | 0.15 | 2.40 |
| 5.55 | 3.78 | 0.29 | 1.33 | 1.26 | 0.27 | 1.92 |
| 5.65 | 3.08 | 0.34 | 1.62 | 1.25 | 0.49 | 1.38 |
| 5.75 | 2.14 | 0.32 | 1.68 | 1.39 | 0.77 | 0.89 |
| 5.85 | 1.64 | 0.35 | 1.70 | 1.62 | 1.16 | 0.50 |
| 5.95 | 1.98 | 0.37 | 1.77 | 1.97 | 1.56 | 0.22 |

At 950 K:

| r (Å) | Zr–Zr | Zr–Nd | Zr–Tb | Nd–Nd | Nd–Tb | Tb–Tb |
| --- | --- | --- | --- | --- | --- | --- |
| 2.55 | 0.03 | 0 | 0 | 0 | 0 | 0 |
| 2.65 | 0.18 | 0 | 0.01 | 0 | 0 | 0 |
| 2.75 | 0.86 | 0 | 0.06 | 0.04 | 0.02 | 0 |
| 2.85 | 2.57 | 0 | 0.22 | 0.15 | 0.02 | 0 |
| 2.95 | 4.97 | 0 | 0.72 | 0.40 | 0.15 | 0 |
| 3.05 | 6.86 | 0 | 1.73 | 0.97 | 0.42 | 0.36 |
| 3.15 | 7.36 | 0 | 2.58 | 1.98 | 0.93 | 0.67 |
| 3.25 | 6.29 | 0 | 3.30 | 3.62 | 1.74 | 1.89 |
| 3.35 | 5.01 | 0 | 3.13 | 5.33 | 2.71 | 3.26 |
| 3.45 | 3.36 | 0 | 2.54 | 6.68 | 3.12 | 4.70 |
| 3.55 | 2.58 | 0 | 1.85 | 7.29 | 3.53 | 5.91 |
| 3.65 | 2.05 | 0.02 | 1.18 | 6.95 | 2.98 | 5.49 |
| 3.75 | 1.59 | 0.03 | 0.82 | 6.03 | 2.24 | 5.19 |
| 3.85 | 1.30 | 0.03 | 0.49 | 4.40 | 1.48 | 3.81 |
| 3.95 | 1.07 | 0.06 | 0.33 | 3.05 | 0.93 | 3.06 |
| 4.05 | 0.90 | 0.06 | 0.21 | 1.96 | 0.53 | 2.07 |
| 4.15 | 0.68 | 0.10 | 0.16 | 1.22 | 0.31 | 1.36 |
| 4.25 | 0.58 | 0.10 | 0.10 | 0.84 | 0.21 | 0.85 |
| 4.35 | 0.53 | 0.12 | 0.10 | 0.64 | 0.16 | 0.58 |
| 4.45 | 0.48 | 0.12 | 0.09 | 0.48 | 0.22 | 0.32 |
| 4.55 | 0.53 | 0.12 | 0.13 | 0.51 | 0.25 | 0.40 |
| 4.65 | 0.72 | 0.12 | 0.18 | 0.64 | 0.29 | 0.49 |
| 4.75 | 0.99 | 0.10 | 0.28 | 0.79 | 0.38 | 0.88 |
| 4.85 | 1.32 | 0.08 | 0.43 | 1.04 | 0.30 | 1.20 |
| 4.95 | 1.70 | 0.06 | 0.56 | 1.07 | 0.30 | 1.69 |
| 5.05 | 1.95 | 0.06 | 0.69 | 1.25 | 0.27 | 2.41 |
| 5.15 | 2.03 | 0.06 | 0.80 | 1.32 | 0.24 | 2.52 |
| 5.25 | 2.20 | 0.08 | 0.89 | 1.36 | 0.22 | 2.41 |
| 5.35 | 2.11 | 0.14 | 0.90 | 1.29 | 0.19 | 2.34 |
| 5.45 | 2.09 | 0.19 | 0.90 | 1.13 | 0.21 | 1.86 |
| 5.55 | 2.10 | 0.26 | 0.91 | 1.08 | 0.36 | 1.44 |
| 5.65 | 2.24 | 0.30 | 1.06 | 1.19 | 0.54 | 0.91 |
| 5.75 | 2.43 | 0.36 | 1.26 | 1.50 | 0.93 | 0.59 |
| 5.85 | 2.65 | 0.34 | 1.52 | 1.87 | 1.22 | 0.31 |
| 5.95 | 2.83 | 0.32 | 1.81 | 2.27 | 1.79 | 0.13 |

At 1275 K:

| r (Å) | Zr–Zr | Zr–Nd | Zr–Tb | Nd–Nd | Nd–Tb | Tb–Tb |
| --- | --- | --- | --- | --- | --- | --- |
| 2.45 | 0.01 | 0 | 0 | 0 | 0 | 0 |
| 2.55 | 0.12 | 0 | 0 | 0 | 0 | 0 |
| 2.65 | 0.47 | 0 | 0.04 | 0.04 | 0.01 | 0 |
| 2.75 | 1.41 | 0 | 0.12 | 0.11 | 0.02 | 0 |
| 2.85 | 2.94 | 0 | 0.37 | 0.40 | 0.08 | 0.06 |
| 2.95 | 4.77 | 0 | 0.86 | 0.87 | 0.25 | 0.28 |
| 3.05 | 6.12 | 0 | 1.61 | 1.61 | 0.53 | 0.69 |
| 3.15 | 6.64 | 0 | 2.30 | 2.69 | 1.07 | 1.53 |
| 3.25 | 5.93 | 0 | 2.71 | 3.84 | 1.63 | 2.90 |
| 3.35 | 5.06 | 0 | 2.76 | 5.27 | 2.23 | 4.67 |
| 3.45 | 3.74 | 0 | 2.33 | 5.98 | 2.60 | 5.34 |
| 3.55 | 2.87 | 0 | 1.77 | 6.20 | 2.74 | 5.72 |
| 3.65 | 2.24 | 0 | 1.28 | 6.07 | 2.50 | 5.44 |
| 3.75 | 1.75 | 0.01 | 0.90 | 5.26 | 2.13 | 4.70 |
| 3.85 | 1.47 | 0.02 | 0.60 | 4.22 | 1.78 | 3.53 |
| 3.95 | 1.15 | 0.04 | 0.42 | 3.09 | 1.26 | 2.31 |
| 4.05 | 0.82 | 0.04 | 0.32 | 2.34 | 0.85 | 1.72 |
| 4.15 | 0.71 | 0.05 | 0.25 | 1.64 | 0.57 | 1.17 |
| 4.25 | 0.54 | 0.07 | 0.20 | 1.13 | 0.36 | 0.63 |
| 4.35 | 0.48 | 0.08 | 0.17 | 1.03 | 0.25 | 0.66 |
| 4.45 | 0.54 | 0.08 | 0.15 | 0.82 | 0.17 | 0.63 |
| 4.55 | 0.64 | 0.12 | 0.18 | 0.79 | 0.18 | 0.77 |
| 4.65 | 0.82 | 0.09 | 0.20 | 0.85 | 0.17 | 0.94 |
| 4.75 | 1.07 | 0.09 | 0.22 | 0.96 | 0.22 | 1.34 |
| 4.85 | 1.37 | 0.10 | 0.34 | 1.05 | 0.22 | 1.70 |
| 4.95 | 1.67 | 0.09 | 0.43 | 1.06 | 0.22 | 2.31 |
| 5.05 | 1.94 | 0.09 | 0.55 | 1.18 | 0.23 | 2.40 |
| 5.15 | 2.04 | 0.09 | 0.68 | 1.26 | 0.27 | 2.60 |
| 5.25 | 2.05 | 0.09 | 0.77 | 1.23 | 0.31 | 2.05 |
| 5.35 | 2.09 | 0.12 | 0.87 | 1.20 | 0.35 | 1.72 |
| 5.45 | 2.05 | 0.16 | 0.96 | 1.29 | 0.42 | 1.48 |
| 5.55 | 2.15 | 0.18 | 1.00 | 1.33 | 0.58 | 1.04 |
| 5.65 | 2.35 | 0.24 | 1.19 | 1.42 | 0.76 | 0.66 |
| 5.75 | 2.64 | 0.26 | 1.40 | 1.75 | 0.97 | 0.40 |
| 5.85 | 2.80 | 0.30 | 1.57 | 1.96 | 1.32 | 0.22 |
| 5.95 | 2.92 | 0.29 | 1.79 | 2.26 | 1.65 | 0.14 |

At 1600 K:

| r (Å) | Zr–Zr | Zr–Nd | Zr–Tb | Nd–Nd | Nd–Tb | Tb–Tb |
| --- | --- | --- | --- | --- | --- | --- |
| 2.35 | 0.01 | 0 | 0 | 0 | 0 | 0 |
| 2.45 | 0.05 | 0 | 0 | 0 | 0 | 0 |
| 2.55 | 0.16 | 0 | 0.02 | 0.02 | 0 | 0 |
| 2.65 | 0.70 | 0 | 0.08 | 0.11 | 0.01 | 0 |
| 2.75 | 1.69 | 0 | 0.19 | 0.34 | 0.07 | 0.16 |
| 2.85 | 3.11 | 0 | 0.51 | 0.73 | 0.16 | 0.11 |
| 2.95 | 4.87 | 0 | 1.11 | 1.23 | 0.37 | 0.44 |
| 3.05 | 5.68 | 0 | 1.59 | 2.09 | 0.68 | 1.23 |
| 3.15 | 6.18 | 0 | 2.28 | 2.86 | 1.20 | 2.05 |
| 3.25 | 5.57 | 0 | 2.35 | 4.25 | 1.63 | 3.53 |
| 3.35 | 4.77 | 0 | 2.43 | 4.93 | 2.08 | 4.59 |
| 3.45 | 3.73 | 0 | 2.16 | 5.33 | 2.45 | 4.98 |
| 3.55 | 2.97 | 0.01 | 1.73 | 5.40 | 2.53 | 4.75 |
| 3.65 | 2.33 | 0.02 | 1.32 | 5.35 | 2.18 | 4.50 |
| 3.75 | 1.73 | 0.02 | 0.85 | 4.66 | 1.94 | 4.19 |
| 3.85 | 1.43 | 0.02 | 0.74 | 3.90 | 1.63 | 3.10 |
| 3.95 | 1.18 | 0.04 | 0.51 | 3.15 | 1.27 | 2.62 |
| 4.05 | 0.99 | 0.05 | 0.41 | 2.49 | 0.93 | 1.94 |
| 4.15 | 0.82 | 0.05 | 0.27 | 2.03 | 0.62 | 1.33 |
| 4.25 | 0.67 | 0.06 | 0.25 | 1.47 | 0.51 | 1.07 |
| 4.35 | 0.65 | 0.06 | 0.17 | 1.29 | 0.37 | 0.99 |
| 4.45 | 0.66 | 0.07 | 0.20 | 1.08 | 0.27 | 0.84 |
| 4.55 | 0.72 | 0.08 | 0.16 | 0.96 | 0.26 | 1.30 |
| 4.65 | 0.83 | 0.10 | 0.23 | 0.92 | 0.21 | 1.00 |
| 4.75 | 1.05 | 0.11 | 0.26 | 0.99 | 0.22 | 1.30 |
| 4.85 | 1.38 | 0.09 | 0.33 | 1.02 | 0.25 | 1.80 |
| 4.95 | 1.54 | 0.09 | 0.45 | 1.14 | 0.28 | 1.76 |
| 5.05 | 1.83 | 0.09 | 0.55 | 1.14 | 0.29 | 1.85 |
| 5.15 | 1.94 | 0.10 | 0.67 | 1.20 | 0.31 | 2.07 |
| 5.25 | 2.06 | 0.11 | 0.76 | 1.21 | 0.36 | 2.08 |
| 5.35 | 2.09 | 0.15 | 0.89 | 1.32 | 0.45 | 1.59 |
| 5.45 | 2.15 | 0.17 | 0.97 | 1.36 | 0.53 | 1.53 |
| 5.55 | 2.24 | 0.19 | 1.12 | 1.53 | 0.64 | 1.08 |
| 5.65 | 2.41 | 0.22 | 1.25 | 1.61 | 0.88 | 0.82 |
| 5.75 | 2.58 | 0.24 | 1.37 | 1.72 | 1.07 | 0.61 |
| 5.85 | 2.72 | 0.28 | 1.59 | 2.01 | 1.35 | 0.39 |
| 5.95 | 2.72 | 0.27 | 1.63 | 2.17 | 1.57 | 0.21 |

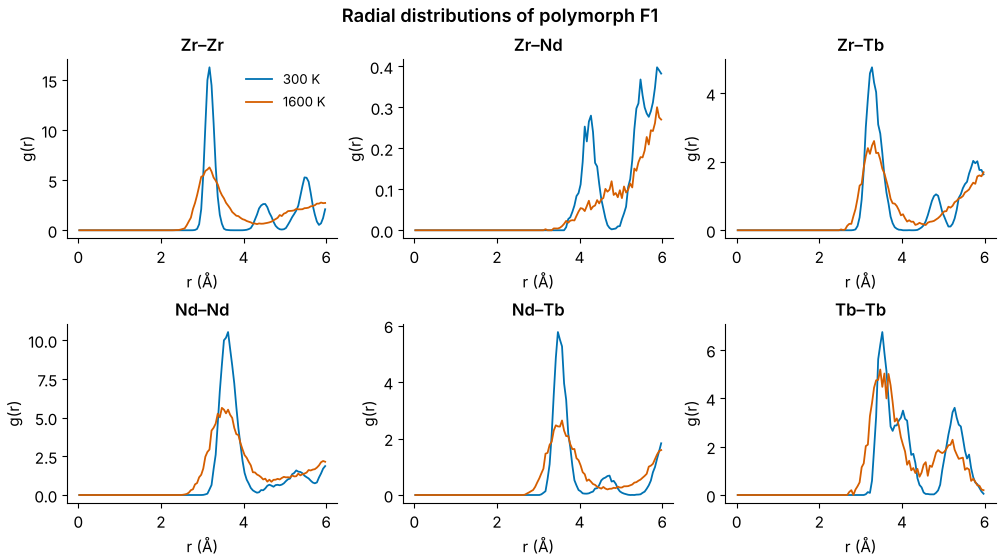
The radial distribution of each pair of elements in polymorph F1, at 300 and 1600 K.

The number of neighbours is the integral of 4πr²ρ g(r) out to the minimum after the first peak, on the finer steps. A peak under 0.8 doesn't count, and a pair is left out unless g(r), smoothed, then falls to under 1 and under 0.6 of the peak within the range gathered.

| T (K) | Pair | Peak (Å) | Height | Minimum (Å) | Of the second round the first | Of the first round the second |
| --- | --- | --- | --- | --- | --- | --- |
| 300 | Zr–Zr | 3.18 | 16.3 | 3.90 | 10.00 | 10.00 |
| 625 | Zr–Zr | 3.18 | 11.8 | 3.85 | 10.00 | 10.00 |
| 950 | Zr–Zr | 3.18 | 7.4 | 4.45 | 12.09 | 12.09 |
| 1275 | Zr–Zr | 3.18 | 6.6 | 4.35 | 11.91 | 11.91 |
| 1600 | Zr–Zr | 3.18 | 6.3 | 4.35 | 11.86 | 11.86 |
| 300 | Zr–Tb | 3.28 | 4.8 | 4.15 | 1.67 | 5.00 |
| 625 | Zr–Tb | 3.28 | 4.0 | 4.20 | 1.67 | 5.00 |
| 950 | Zr–Tb | 3.23 | 3.3 | 4.45 | 1.67 | 5.01 |
| 1275 | Zr–Tb | 3.33 | 2.9 | 4.50 | 1.65 | 4.95 |
| 1600 | Zr–Tb | 3.33 | 2.6 | 4.55 | 1.66 | 4.99 |
| 300 | Nd–Nd | 3.62 | 10.5 | 4.35 | 10.02 | 10.02 |
| 625 | Nd–Nd | 3.58 | 8.2 | 4.55 | 10.31 | 10.31 |
| 950 | Nd–Nd | 3.58 | 7.6 | 4.50 | 10.18 | 10.18 |
| 1275 | Nd–Nd | 3.58 | 6.2 | 4.55 | 10.33 | 10.33 |
| 1600 | Nd–Nd | 3.48 | 5.6 | 4.70 | 10.74 | 10.74 |
| 300 | Nd–Tb | 3.48 | 5.8 | 4.20 | 2.00 | 4.01 |
| 625 | Nd–Tb | 3.53 | 4.5 | 5.30 | 2.50 | 5.01 |
| 950 | Nd–Tb | 3.53 | 3.6 | 4.35 | 2.03 | 4.05 |
| 1275 | Nd–Tb | 3.53 | 2.9 | 4.60 | 2.05 | 4.11 |
| 1600 | Nd–Tb | 3.58 | 2.6 | 4.75 | 2.09 | 4.19 |
| 300 | Tb–Tb | 3.53 | 6.7 | 4.70 | 4.00 | 4.00 |
| 625 | Tb–Tb | 3.58 | 5.4 | 4.70 | 4.01 | 4.01 |
| 950 | Tb–Tb | 3.58 | 6.2 | 4.50 | 4.00 | 4.00 |
| 1275 | Tb–Tb | 3.58 | 5.8 | 4.40 | 4.01 | 4.01 |
| 1600 | Tb–Tb | 3.48 | 5.2 | 4.45 | 4.05 | 4.05 |

## Vibrational spectra

Each element's spectrum is the power of the Fourier transform of its velocities, in overlapping windows of 4 ps, with the frequencies corrected for the time step. For comparison the 648 harmonic modes of the same box were found at 0 K by finite displacements, up to 6.0 THz, and none is imaginary beyond 0.3i THz. The difference between the two is from expansion and anharmonic motion.

The spectrum of Zr in 1/THz, smoothed by a Gaussian of σ = 0.15 THz, up to 6.6 THz and without the empty rows:

| THz | Harmonic | 300 K | 625 K | 950 K | 1275 K | 1600 K |
| --- | --- | --- | --- | --- | --- | --- |
| 0.12 | 0.007 | 0.000 | 0.000 | 0.006 | 0.004 | 0.004 |
| 0.38 | 0.002 | 0.004 | 0.003 | 0.026 | 0.019 | 0.020 |
| 0.62 | 0.009 | 0.017 | 0.015 | 0.062 | 0.056 | 0.054 |
| 0.88 | 0.023 | 0.032 | 0.034 | 0.099 | 0.096 | 0.092 |
| 1.12 | 0.032 | 0.042 | 0.052 | 0.131 | 0.127 | 0.122 |
| 1.38 | 0.048 | 0.050 | 0.065 | 0.149 | 0.153 | 0.146 |
| 1.62 | 0.059 | 0.069 | 0.093 | 0.159 | 0.172 | 0.166 |
| 1.88 | 0.086 | 0.101 | 0.131 | 0.170 | 0.187 | 0.188 |
| 2.12 | 0.117 | 0.144 | 0.169 | 0.186 | 0.197 | 0.203 |
| 2.38 | 0.166 | 0.189 | 0.202 | 0.204 | 0.201 | 0.207 |
| 2.62 | 0.227 | 0.203 | 0.217 | 0.211 | 0.205 | 0.208 |
| 2.88 | 0.212 | 0.205 | 0.226 | 0.213 | 0.214 | 0.217 |
| 3.12 | 0.193 | 0.220 | 0.238 | 0.219 | 0.226 | 0.228 |
| 3.38 | 0.201 | 0.235 | 0.241 | 0.233 | 0.236 | 0.237 |
| 3.62 | 0.253 | 0.238 | 0.236 | 0.246 | 0.243 | 0.246 |
| 3.88 | 0.210 | 0.233 | 0.236 | 0.249 | 0.245 | 0.256 |
| 4.12 | 0.227 | 0.247 | 0.253 | 0.250 | 0.249 | 0.255 |
| 4.38 | 0.276 | 0.278 | 0.275 | 0.260 | 0.254 | 0.250 |
| 4.62 | 0.297 | 0.312 | 0.315 | 0.260 | 0.243 | 0.235 |
| 4.88 | 0.331 | 0.344 | 0.333 | 0.215 | 0.201 | 0.188 |
| 5.12 | 0.343 | 0.340 | 0.272 | 0.145 | 0.138 | 0.131 |
| 5.38 | 0.329 | 0.257 | 0.172 | 0.090 | 0.089 | 0.089 |
| 5.62 | 0.251 | 0.132 | 0.088 | 0.057 | 0.061 | 0.062 |
| 5.88 | 0.077 | 0.048 | 0.040 | 0.039 | 0.043 | 0.043 |
| 6.12 | 0.017 | 0.017 | 0.022 | 0.028 | 0.031 | 0.031 |
| 6.38 | 0.001 | 0.009 | 0.014 | 0.020 | 0.023 | 0.024 |
| 6.62 | 0.000 | 0.006 | 0.010 | 0.015 | 0.017 | 0.019 |

The spectrum of Nd in 1/THz, smoothed by a Gaussian of σ = 0.15 THz, up to 6.6 THz and without the empty rows:

| THz | Harmonic | 300 K | 625 K | 950 K | 1275 K | 1600 K |
| --- | --- | --- | --- | --- | --- | --- |
| 0.12 | 0.011 | 0.003 | 0.004 | 0.003 | 0.007 | 0.011 |
| 0.38 | 0.009 | 0.026 | 0.027 | 0.020 | 0.042 | 0.058 |
| 0.62 | 0.048 | 0.111 | 0.107 | 0.084 | 0.146 | 0.160 |
| 0.88 | 0.180 | 0.240 | 0.237 | 0.207 | 0.269 | 0.274 |
| 1.12 | 0.295 | 0.334 | 0.360 | 0.332 | 0.370 | 0.376 |
| 1.38 | 0.390 | 0.397 | 0.442 | 0.450 | 0.477 | 0.466 |
| 1.62 | 0.521 | 0.457 | 0.482 | 0.521 | 0.526 | 0.498 |
| 1.88 | 0.529 | 0.461 | 0.467 | 0.499 | 0.486 | 0.475 |
| 2.12 | 0.449 | 0.473 | 0.460 | 0.464 | 0.439 | 0.446 |
| 2.38 | 0.546 | 0.537 | 0.512 | 0.469 | 0.421 | 0.417 |
| 2.62 | 0.608 | 0.493 | 0.452 | 0.435 | 0.360 | 0.342 |
| 2.88 | 0.309 | 0.288 | 0.253 | 0.278 | 0.221 | 0.212 |
| 3.12 | 0.072 | 0.104 | 0.098 | 0.115 | 0.102 | 0.107 |
| 3.38 | 0.012 | 0.034 | 0.039 | 0.045 | 0.049 | 0.055 |
| 3.62 | 0.006 | 0.015 | 0.020 | 0.024 | 0.027 | 0.032 |
| 3.88 | 0.002 | 0.008 | 0.012 | 0.016 | 0.017 | 0.020 |
| 4.12 | 0.001 | 0.005 | 0.008 | 0.011 | 0.012 | 0.013 |
| 4.38 | 0.000 | 0.003 | 0.005 | 0.007 | 0.008 | 0.009 |
| 4.62 | 0.000 | 0.002 | 0.003 | 0.005 | 0.005 | 0.006 |
| 4.88 | 0.000 | 0.001 | 0.002 | 0.003 | 0.003 | 0.004 |
| 5.12 | 0.000 | 0.001 | 0.001 | 0.002 | 0.002 | 0.003 |
| 5.38 | 0.000 | 0.000 | 0.001 | 0.001 | 0.001 | 0.002 |
| 5.62 | 0.000 | 0.000 | 0.000 | 0.001 | 0.001 | 0.001 |
| 5.88 | 0.000 | 0.000 | 0.000 | 0.000 | 0.001 | 0.001 |
| 6.12 | 0.000 | 0.000 | 0.000 | 0.000 | 0.000 | 0.001 |

The spectrum of Tb in 1/THz, smoothed by a Gaussian of σ = 0.15 THz, up to 6.6 THz and without the empty rows:

| THz | Harmonic | 300 K | 625 K | 950 K | 1275 K | 1600 K |
| --- | --- | --- | --- | --- | --- | --- |
| 0.12 | 0.013 | 0.003 | 0.003 | 0.005 | 0.005 | 0.007 |
| 0.38 | 0.019 | 0.028 | 0.018 | 0.028 | 0.033 | 0.040 |
| 0.62 | 0.069 | 0.097 | 0.067 | 0.088 | 0.105 | 0.120 |
| 0.88 | 0.148 | 0.163 | 0.152 | 0.180 | 0.192 | 0.220 |
| 1.12 | 0.232 | 0.208 | 0.249 | 0.276 | 0.275 | 0.306 |
| 1.38 | 0.291 | 0.274 | 0.323 | 0.358 | 0.357 | 0.377 |
| 1.62 | 0.355 | 0.354 | 0.387 | 0.420 | 0.425 | 0.418 |
| 1.88 | 0.416 | 0.407 | 0.436 | 0.432 | 0.447 | 0.410 |
| 2.12 | 0.448 | 0.416 | 0.427 | 0.408 | 0.424 | 0.374 |
| 2.38 | 0.436 | 0.395 | 0.388 | 0.387 | 0.391 | 0.353 |
| 2.62 | 0.372 | 0.386 | 0.363 | 0.367 | 0.350 | 0.332 |
| 2.88 | 0.363 | 0.352 | 0.331 | 0.321 | 0.291 | 0.285 |
| 3.12 | 0.263 | 0.268 | 0.265 | 0.237 | 0.220 | 0.224 |
| 3.38 | 0.141 | 0.205 | 0.195 | 0.160 | 0.153 | 0.162 |
| 3.62 | 0.156 | 0.153 | 0.134 | 0.108 | 0.103 | 0.112 |
| 3.88 | 0.090 | 0.094 | 0.082 | 0.072 | 0.068 | 0.079 |
| 4.12 | 0.057 | 0.059 | 0.054 | 0.046 | 0.046 | 0.053 |
| 4.38 | 0.043 | 0.043 | 0.038 | 0.031 | 0.033 | 0.036 |
| 4.62 | 0.031 | 0.032 | 0.028 | 0.021 | 0.023 | 0.025 |
| 4.88 | 0.020 | 0.023 | 0.020 | 0.015 | 0.015 | 0.017 |
| 5.12 | 0.014 | 0.015 | 0.012 | 0.010 | 0.010 | 0.011 |
| 5.38 | 0.008 | 0.008 | 0.007 | 0.006 | 0.007 | 0.008 |
| 5.62 | 0.003 | 0.004 | 0.004 | 0.004 | 0.005 | 0.006 |
| 5.88 | 0.001 | 0.002 | 0.002 | 0.003 | 0.004 | 0.004 |
| 6.12 | 0.000 | 0.001 | 0.002 | 0.002 | 0.003 | 0.003 |
| 6.38 | 0.000 | 0.001 | 0.001 | 0.002 | 0.002 | 0.002 |
| 6.62 | 0.000 | 0.001 | 0.001 | 0.001 | 0.001 | 0.002 |

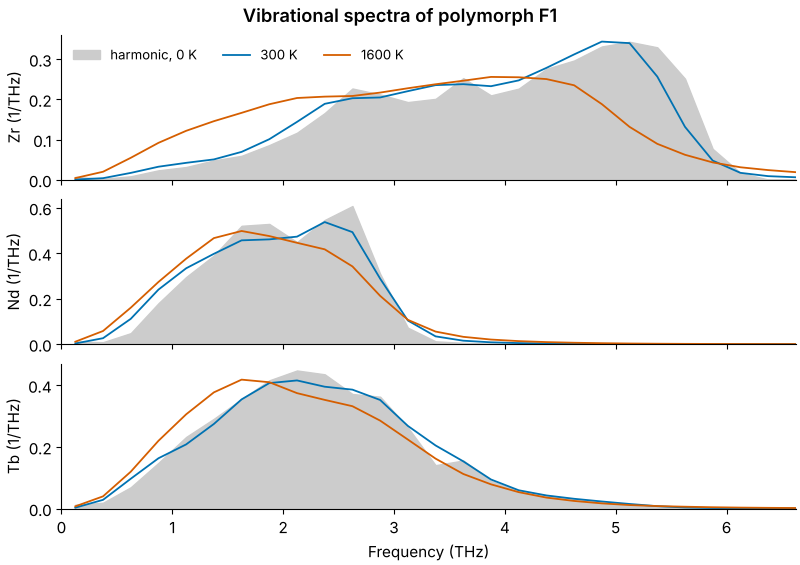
Each element's vibrational spectrum in polymorph F1, from its velocities at 300 and 1600 K, over the harmonic spectrum of the same box at 0 K (grey). Each curve has an area of 1.

Each element's mean frequency is the first moment of its spectrum before smoothing, from 0.2 THz to a quarter above the highest harmonic mode. Broad tails count in it, so it can rise while the peaks fall. The table has it in THz, with the error from the scatter between parts of the run, and its change from the harmonic one.

| Element | Harmonic | 300 K | 625 K | 950 K | 1275 K | 1600 K |
| --- | --- | --- | --- | --- | --- | --- |
| Zr | 3.97 | 3.86 ± 0.03 (−2.9%) | 3.72 ± 0.02 (−6.3%) | 3.33 ± 0.02 (−16.1%) | 3.32 ± 0.01 (−16.3%) | 3.33 ± 0.01 (−16.1%) |
| Nd | 1.98 | 1.95 ± 0.02 (−1.5%) | 1.93 ± 0.01 (−2.7%) | 1.97 ± 0.02 (−0.8%) | 1.88 ± 0.01 (−5.3%) | 1.87 ± 0.02 (−5.5%) |
| Tb | 2.30 | 2.34 ± 0.02 (+1.4%) | 2.30 ± 0.02 (−0.3%) | 2.21 ± 0.01 (−4.1%) | 2.18 ± 0.01 (−5.2%) | 2.18 ± 0.02 (−5.5%) |
